# Thermoelectric transport: K2Rb2AgHgAs6S18, polymorph S5

The bands are VASP's, in r²SCAN, with a Hubbard U where the polymorph has one.

The nominal charges in K2Rb2AgHgAs6S18 are K +1, Rb +1, Ag +1, Hg +1, As +5 and S -2.

## Thermoelectric transport in K2Rb2AgHgAs6S18 (S5)

The values are those of state S5, which stands for the polymorph. The bands, and any rates of scattering, are those of the calculation of the carriers.

### From the bands alone

The Seebeck coefficient S is the mean entropy that a carrier takes with it, over its charge. It depends on how the time between collisions changes with energy, and not on its size, so with few carriers, all of one kind, the bands nearly settle it. Rigid bands are filled to each doping. Two simple models show how much it hangs on the scattering: one time for all carriers, and a rate in proportion to the density of states, as sound waves give. σ/τ is the conductivity for each second of that one time. A mean S is tr(σS)/tr σ, in which each direction counts by its conductivity, so off-diagonal terms can put it outside the three entries shown. The second model's rate can turn the sign of S, which is that model's doing and no prediction. Where heat excites about as many carriers as the doping gives, electrons and holes cancel in S, which then hangs on the gap and on the ratio of their times.

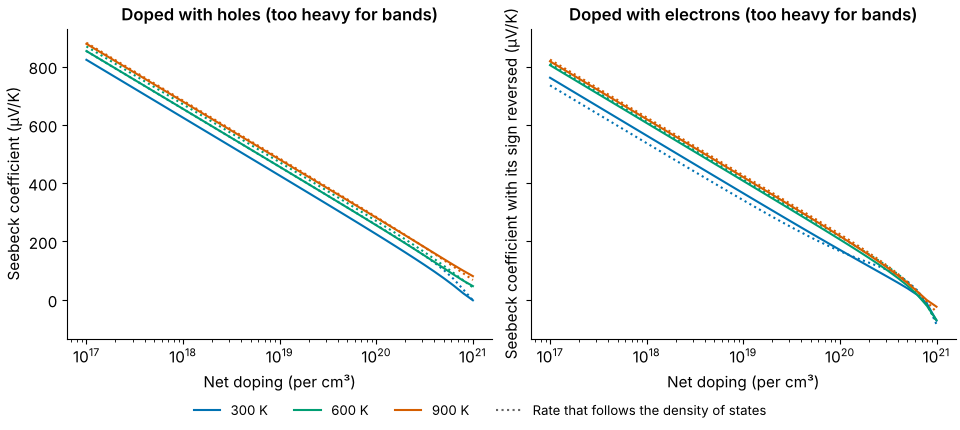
The Seebeck coefficient of K2Rb2AgHgAs6S18 (S5) from its bands alone, for grains side by side. Solid lines give every carrier the same time between collisions, and dotted ones a rate of scattering in proportion to the density of states. Where the carriers are too heavy for bands, the values are only formal.

With holes, which are too heavy for band transport, so that these are formal values, BoltzTraP2's sums give the following, with S in μV/K:

| T (K) | Net doping per cm³ | Fermi level into the band (eV) | S xx | S yy | S zz | Mean S | Mean S in the second model | σ/τ (S/(m s)) |
| --- | --- | --- | --- | --- | --- | --- | --- | --- |
| 300 | 10¹⁷ | −0.211 | +859 | +771 | +826 | +823 | +853 | 2.74×10¹⁴ |
| 300 | 3×10¹⁷ | −0.183 | +765 | +676 | +731 | +729 | +758 | 8.21×10¹⁴ |
| 300 | 10¹⁸ | −0.152 | +661 | +572 | +627 | +625 | +655 | 2.74×10¹⁵ |
| 300 | 3×10¹⁸ | −0.123 | +566 | +477 | +533 | +530 | +560 | 8.20×10¹⁵ |
| 300 | 10¹⁹ | −0.092 | +462 | +373 | +429 | +426 | +456 | 2.72×10¹⁶ |
| 300 | 3×10¹⁹ | −0.063 | +366 | +277 | +333 | +331 | +361 | 8.09×10¹⁶ |
| 300 | 10²⁰ | −0.029 | +259 | +167 | +227 | +225 | +257 | 2.60×10¹⁷ |
| 300 | 3×10²⁰ | +0.009 | +153 | +54 | +128 | +124 | +157 | 7.02×10¹⁷ |
| 300 | 10²¹ | +0.094 | −8 | +43 | +121 | −2 | −2 | 1.33×10¹⁸ |
| 600 | 10¹⁷ | −0.451 | +868 | +816 | +899 | +853 | +869 | 1.91×10¹⁴ |
| 600 | 3×10¹⁷ | −0.394 | +773 | +722 | +804 | +759 | +774 | 5.74×10¹⁴ |
| 600 | 10¹⁸ | −0.332 | +669 | +618 | +701 | +655 | +671 | 1.91×10¹⁵ |
| 600 | 3×10¹⁸ | −0.275 | +574 | +523 | +606 | +560 | +576 | 5.73×10¹⁵ |
| 600 | 10¹⁹ | −0.212 | +470 | +419 | +502 | +456 | +472 | 1.90×10¹⁶ |
| 600 | 3×10¹⁹ | −0.155 | +375 | +324 | +408 | +361 | +377 | 5.67×10¹⁶ |
| 600 | 10²⁰ | −0.089 | +268 | +220 | +306 | +256 | +270 | 1.83×10¹⁷ |
| 600 | 3×10²⁰ | −0.021 | +166 | +125 | +216 | +156 | +168 | 5.03×10¹⁷ |
| 600 | 10²¹ | +0.088 | +43 | +66 | +122 | +47 | +42 | 1.13×10¹⁸ |
| 900 | 10¹⁷ | −0.704 | +882 | +864 | +962 | +878 | +882 | 1.43×10¹⁴ |
| 900 | 3×10¹⁷ | −0.618 | +788 | +770 | +867 | +783 | +787 | 4.29×10¹⁴ |
| 900 | 10¹⁸ | −0.525 | +684 | +666 | +763 | +680 | +683 | 1.43×10¹⁵ |
| 900 | 3×10¹⁸ | −0.440 | +589 | +571 | +669 | +585 | +589 | 4.29×10¹⁵ |
| 900 | 10¹⁹ | −0.346 | +485 | +468 | +565 | +481 | +485 | 1.43×10¹⁶ |
| 900 | 3×10¹⁹ | −0.260 | +390 | +373 | +471 | +386 | +390 | 4.25×10¹⁶ |
| 900 | 10²⁰ | −0.163 | +285 | +271 | +368 | +282 | +284 | 1.38×10¹⁷ |
| 900 | 3×10²⁰ | −0.067 | +186 | +181 | +278 | +185 | +185 | 3.82×10¹⁷ |
| 900 | 10²¹ | +0.066 | +73 | +107 | +190 | +81 | +68 | 9.42×10¹⁷ |

With four different tenths of the k-points left out of the fit, the mean S at 300 K and 10¹⁹ holes per cm³ is +426.5, +426.3, +427.3 and +425.9.

With electrons, which are too heavy for band transport, so that these are formal values, BoltzTraP2's sums give the following, with S in μV/K:

| T (K) | Net doping per cm³ | Fermi level into the band (eV) | S xx | S yy | S zz | Mean S | Mean S in the second model | σ/τ (S/(m s)) |
| --- | --- | --- | --- | --- | --- | --- | --- | --- |
| 300 | 10¹⁷ | −0.176 | −800 | −715 | −715 | −762 | −735 | 7.78×10¹⁴ |
| 300 | 3×10¹⁷ | −0.148 | −705 | −620 | −621 | −667 | −641 | 2.33×10¹⁵ |
| 300 | 10¹⁸ | −0.116 | −601 | −517 | −517 | −563 | −537 | 7.77×10¹⁵ |
| 300 | 3×10¹⁸ | −0.088 | −507 | −422 | −422 | −469 | −443 | 2.33×10¹⁶ |
| 300 | 10¹⁹ | −0.056 | −403 | −318 | −318 | −365 | −342 | 7.68×10¹⁶ |
| 300 | 3×10¹⁹ | −0.026 | −309 | −223 | −222 | −272 | −253 | 2.25×10¹⁷ |
| 300 | 10²⁰ | +0.012 | −205 | −119 | −113 | −171 | −167 | 6.89×10¹⁷ |
| 300 | 3×10²⁰ | +0.060 | −106 | −22 | 0 | −82 | −105 | 1.70×10¹⁸ |
| 300 | 10²¹ | +0.224 | +72 | +44 | +99 | +72 | +85 | 2.04×10¹⁸ |
| 600 | 10¹⁷ | −0.399 | −827 | −762 | −749 | −805 | −810 | 5.62×10¹⁴ |
| 600 | 3×10¹⁷ | −0.342 | −732 | −667 | −654 | −710 | −715 | 1.68×10¹⁵ |
| 600 | 10¹⁸ | −0.280 | −628 | −563 | −551 | −606 | −612 | 5.61×10¹⁵ |
| 600 | 3×10¹⁸ | −0.223 | −533 | −469 | −456 | −512 | −517 | 1.68×10¹⁶ |
| 600 | 10¹⁹ | −0.160 | −429 | −365 | −352 | −408 | −413 | 5.58×10¹⁶ |
| 600 | 3×10¹⁹ | −0.101 | −334 | −269 | −255 | −313 | −319 | 1.65×10¹⁷ |
| 600 | 10²⁰ | −0.032 | −226 | −163 | −146 | −207 | −217 | 5.24×10¹⁷ |
| 600 | 3×10²⁰ | +0.047 | −119 | −63 | −33 | −104 | −118 | 1.37×10¹⁸ |
| 600 | 10²¹ | +0.235 | +75 | −27 | +112 | +70 | +77 | 1.62×10¹⁸ |
| 900 | 10¹⁷ | −0.632 | −830 | −794 | −768 | −818 | −824 | 4.44×10¹⁴ |
| 900 | 3×10¹⁷ | −0.547 | −736 | −700 | −674 | −723 | −729 | 1.33×10¹⁵ |
| 900 | 10¹⁸ | −0.453 | −632 | −596 | −570 | −620 | −626 | 4.44×10¹⁵ |
| 900 | 3×10¹⁸ | −0.368 | −537 | −501 | −475 | −525 | −531 | 1.33×10¹⁶ |
| 900 | 10¹⁹ | −0.274 | −433 | −397 | −371 | −421 | −427 | 4.41×10¹⁶ |
| 900 | 3×10¹⁹ | −0.186 | −337 | −302 | −275 | −325 | −332 | 1.31×10¹⁷ |
| 900 | 10²⁰ | −0.085 | −229 | −198 | −166 | −218 | −225 | 4.17×10¹⁷ |
| 900 | 3×10²⁰ | +0.024 | −121 | −106 | −57 | −114 | −120 | 1.09×10¹⁸ |
| 900 | 10²¹ | +0.240 | +41 | −116 | +20 | +24 | +42 | 1.52×10¹⁸ |

With four different tenths of the k-points left out of the fit, the mean S at 300 K and 10¹⁹ electrons per cm³ is −365.3, −365.3, −366.3 and −366.4.

### Limits

The error bar on a Seebeck coefficient from the bands alone is its largest change when a tenth of the k-points is left out of the fit. That covers the sampling alone, and not the functional or the model. Spin–orbit coupling is left out of S5, though heavy elements make up much of a band edge in the run that relaxed the cell, so that side's mass is uncertain. No power factor is given for holes. The holes' conductivity mass is over 3 electron masses, so they would go only about an atomic spacing between collisions, and band transport doesn't describe them. No power factor is given for electrons. The electrons' conductivity mass is over 3 electron masses, so they would go only about an atomic spacing between collisions, and band transport doesn't describe them. The holes are so heavy that they may hop, and the Seebeck coefficient of a band then doesn't apply. The electrons are so heavy that they may hop, and the Seebeck coefficient of a band then doesn't apply. The bands are taken as rigid, and as they are at 0 K. Whether the crystal can be doped so far, or survives these temperatures, isn't decided here.
